# Permittivity and Born charges: EuAs3W3O18, polymorph S1

The nominal charges in EuAs3W3O18 are Eu +3, As +5, W +6 and O -2.

## The electrons' response

A steady field polarises the electrons while the nuclei stay where they are. Density-functional perturbation theory gives that response, local fields included, here in HSE06 in our DFT code, starting from a mesh of 4×3×2 k-points. The cell is the one that was relaxed for the vibrations, in r²SCAN+rVV10 with a Hubbard U of 3.07 eV on Eu, and the axes are its Cartesian ones. The gap in this run is 3.34 eV.

It printed the following, with the sites numbered from 0 in the order O1, O2, O3, O4, O5, O6, O7, O8, O9, O10, O11, O12, O13, O14, O15, O16, O17, O18, O19, O20, O21, O22, O23, O24, O25, O26, O27, O28, O29, O30, O31, O32, O33, O34, O35, O36, As1, As2, As3, As4, As5, As6, Eu1, Eu2, W1, W2, W3, W4, W5, W6.

```
  ε∞ (high-frequency dielectric tensor):
        3.583991     0.000000     0.095025
        0.000000     3.747113    -0.000000
        0.095024    -0.000000     3.425606
  Born effective charges Z* (e; rows j = field, columns β = displacement):
    site 0:
        -1.14774    0.55621   -0.06272
         0.65993   -3.89603   -0.75668
         0.04251   -0.60426   -1.13959
    site 1:
        -1.38455    0.44681   -0.03960
         0.35332   -4.28409   -0.80976
        -0.00123   -0.46119   -0.88334
    site 2:
        -1.12034    0.50973   -0.02657
         0.47042   -3.77871    0.58890
        -0.04965    0.44430   -1.07032
    site 3:
        -1.00822   -0.72130    0.04219
        -1.02793   -4.66439    0.62141
         0.15094    0.58583   -1.21326
    site 4:
        -1.11504   -0.86192   -0.17577
        -0.78788   -4.53096   -0.79024
        -0.16509   -0.70844   -1.11809
    site 5:
        -1.32892   -0.43730    0.08558
        -0.22429   -4.33891    0.37061
         0.05413    0.25890   -0.85408
    site 6:
        -2.41278    0.64740    1.00807
         0.60329   -1.18065   -0.34384
         1.21211   -0.39673   -1.51414
    site 7:
        -2.46514   -0.69617   -1.13988
        -0.77290   -1.29278   -0.48868
        -1.38209   -0.55907   -1.88601
    site 8:
        -1.99310   -0.47171   -0.67522
        -0.41101   -1.57753   -0.52521
        -0.62721   -0.48724   -2.08857
    site 9:
        -2.14323   -0.04887   -0.31780
        -0.06850   -1.36360    0.49135
        -0.15434    0.40070   -2.13877
    site 10:
        -1.32871   -0.26559   -0.41709
        -0.12554   -1.58095   -0.56897
        -0.32204   -0.83405   -2.62026
    site 11:
        -2.74770    0.60808   -1.07974
         0.60953   -1.18780    0.38688
        -1.52664    0.46845   -1.76141
    site 12:
        -2.66694    0.01042   -1.38200
        -0.09818   -1.35069    0.08019
        -0.95101   -0.01939   -2.34578
    site 13:
        -2.90736    0.06552    0.37630
         0.03076   -1.24626   -0.08242
         0.40683    0.05973   -1.83366
    site 14:
        -0.72892   -0.12748    0.19425
        -0.09810   -1.16299    0.81962
         0.02030    0.87040   -3.15231
    site 15:
        -3.41718   -0.03905    1.74481
        -0.12280   -0.98352   -0.08818
         1.25466   -0.00415   -1.34897
    site 16:
        -2.59747   -0.54891    1.01950
        -0.50825   -0.98782    0.32836
         1.13257    0.30500   -1.29526
    site 17:
        -1.42642    0.02456   -0.70770
         0.00600   -1.43449    0.01911
        -0.52802   -0.10396   -3.39619
    site 18:
        -1.00822    0.72130    0.04219
         1.02793   -4.66439   -0.62141
         0.15094   -0.58583   -1.21326
    site 19:
        -1.32892    0.43730    0.08558
         0.22429   -4.33891   -0.37061
         0.05413   -0.25890   -0.85408
    site 20:
        -1.11504    0.86192   -0.17577
         0.78788   -4.53096    0.79024
        -0.16509    0.70844   -1.11809
    site 21:
        -1.14774   -0.55621   -0.06272
        -0.65993   -3.89603    0.75668
         0.04251    0.60426   -1.13959
    site 22:
        -1.12034   -0.50973   -0.02657
        -0.47042   -3.77871   -0.58890
        -0.04965   -0.44430   -1.07032
    site 23:
        -1.38455   -0.44681   -0.03960
        -0.35332   -4.28409    0.80976
        -0.00123    0.46119   -0.88334
    site 24:
        -2.41278   -0.64740    1.00807
        -0.60329   -1.18065    0.34384
         1.21211    0.39673   -1.51414
    site 25:
        -2.46514    0.69617   -1.13988
         0.77290   -1.29278    0.48868
        -1.38209    0.55907   -1.88601
    site 26:
        -1.99310    0.47171   -0.67522
         0.41101   -1.57753    0.52521
        -0.62721    0.48724   -2.08857
    site 27:
        -2.14323    0.04887   -0.31780
         0.06850   -1.36360   -0.49135
        -0.15434   -0.40070   -2.13877
    site 28:
        -1.32871    0.26559   -0.41709
         0.12554   -1.58095    0.56897
        -0.32204    0.83405   -2.62026
    site 29:
        -2.74770   -0.60808   -1.07974
        -0.60953   -1.18780   -0.38688
        -1.52664   -0.46845   -1.76141
    site 30:
        -2.66694   -0.01042   -1.38200
         0.09818   -1.35069   -0.08019
        -0.95101    0.01939   -2.34578
    site 31:
        -2.90736   -0.06552    0.37630
        -0.03076   -1.24626    0.08242
         0.40683   -0.05973   -1.83366
    site 32:
        -0.72892    0.12748    0.19425
         0.09810   -1.16299   -0.81962
         0.02030   -0.87040   -3.15231
    site 33:
        -3.41718    0.03905    1.74481
         0.12280   -0.98352    0.08818
         1.25466    0.00415   -1.34897
    site 34:
        -2.59747    0.54891    1.01950
         0.50825   -0.98782   -0.32836
         1.13257   -0.30500   -1.29526
    site 35:
        -1.42642   -0.02456   -0.70770
        -0.00600   -1.43449   -0.01911
        -0.52802    0.10396   -3.39619
    site 36:
         4.11352    0.25696    0.54053
        -0.21578    5.45576   -0.33066
         0.29184    0.43787    3.33763
    site 37:
         4.04469    0.15158    0.39919
        -0.03480    5.07428   -0.01858
         0.26044    0.16272    3.27130
    site 38:
         3.54721    0.26033    0.25422
         0.13282    5.41751   -0.12805
        -0.08115    0.26774    4.15574
    site 39:
         4.11352   -0.25696    0.54053
         0.21578    5.45576    0.33066
         0.29184   -0.43787    3.33763
    site 40:
         4.04469   -0.15158    0.39919
         0.03480    5.07428    0.01858
         0.26044   -0.16272    3.27130
    site 41:
         3.54721   -0.26033    0.25422
        -0.13282    5.41751    0.12805
        -0.08115   -0.26774    4.15574
    site 42:
         5.47718   -0.17664    0.42456
        -0.01541    3.56864    0.06284
         0.53110    0.40525    6.04746
    site 43:
         5.47718    0.17664    0.42456
         0.01541    3.56864   -0.06284
         0.53110   -0.40525    6.04746
    site 44:
         5.64358   -0.01382   -0.40976
         0.17514    7.20539    0.32173
        -0.16677   -0.45707    4.37328
    site 45:
         5.75900   -0.39285   -0.24348
        -0.23350    7.10384    0.09016
         0.25773   -0.10213    5.41224
    site 46:
         5.35458   -0.55190    0.58813
        -0.25898    7.01675    0.34650
         0.34008   -0.28037    5.06236
    site 47:
         5.64358    0.01382   -0.40976
        -0.17514    7.20539   -0.32173
        -0.16677    0.45707    4.37328
    site 48:
         5.75900    0.39285   -0.24348
         0.23350    7.10384   -0.09016
         0.25773    0.10213    5.41224
    site 49:
         5.35458    0.55190    0.58813
         0.25898    7.01675   -0.34650
         0.34008    0.28037    5.06236
  Z* charge neutrality: 5.222e-4 e pre-enforcement
```

The principal values of the electronic permittivity ε∞ are 3.381, 3.628 and 3.747, with a mean of 3.586. Their square roots, 1.839, 1.905 and 1.936, are the refractive indices well below the gap and above the vibrations.

The log of the vibrations tells of the spins and the U.

With spin, this code has no perturbation theory for an electric field in r²SCAN, so that is in the hybrid HSE06, without a U, on the same structure and in the same spin order.

## Born charges

A Born charge Z*(αβ) is the dipole along α that appears for each Å that the atom moves along β, which is also the force along β in a field along α. The charges have to sum to zero over the cell. Our DFT code's raw ones missed that by 0.00052 e, which it took off itself. The printed tensors come to the following in e, for one atom of each site:

| Site | Atoms | Mean | Principal values of the symmetric part |
| --- | --- | --- | --- |
| O1 | 2 | -2.061 | -4.17 -1.15 -0.86 |
| O2 | 2 | -2.184 | -4.45 -1.35 -0.75 |
| O3 | 2 | -1.990 | -3.96 -1.06 -0.95 |
| O4 | 2 | -2.295 | -4.96 -1.12 -0.80 |
| O5 | 2 | -2.255 | -4.88 -0.96 -0.93 |
| O6 | 2 | -2.174 | -4.40 -1.30 -0.82 |
| O7 | 2 | -1.703 | -3.40 -0.95 -0.76 |
| O8 | 2 | -1.881 | -3.79 -0.99 -0.86 |
| O9 | 2 | -1.886 | -3.01 -1.39 -1.26 |
| O10 | 2 | -1.882 | -2.46 -2.05 -1.14 |
| O11 | 2 | -1.843 | -3.07 -1.24 -1.22 |
| O12 | 2 | -1.899 | -3.86 -0.98 -0.86 |
| O13 | 2 | -2.121 | -3.68 -1.39 -1.29 |
| O14 | 2 | -1.996 | -3.04 -1.71 -1.24 |
| O15 | 2 | -1.681 | -3.47 -0.88 -0.69 |
| O16 | 2 | -1.917 | -4.21 -1.00 -0.55 |
| O17 | 2 | -1.627 | -3.36 -0.83 -0.69 |
| O18 | 2 | -2.086 | -3.57 -1.44 -1.24 |
| As1 | 2 | 4.302 | 3.16 4.29 5.46 |
| As2 | 2 | 4.130 | 3.15 4.16 5.08 |
| As3 | 2 | 4.373 | 3.52 4.16 5.44 |
| Eu1 | 2 | 5.031 | 3.54 5.23 6.33 |
| W1 | 2 | 5.741 | 4.31 5.70 7.21 |
| W2 | 2 | 6.092 | 5.41 5.69 7.17 |
| W3 | 2 | 5.811 | 4.69 5.63 7.11 |

The mean Born charges are -1.97 on O (nominally -2), +4.27 on As (nominally +5), +5.03 on Eu (nominally +3) and +5.88 on W (nominally +6). A Born charge differs from the ion's own charge because electrons shift along the bonds as their lengths change. The nominal charges are only those assumed for the formula, and needn't be the ions' own.

## The lattice's part

In a slow field the ions move too, along the modes that were calculated for the vibrations at Γ. A mode with the mass-weighted eigenvector e has the dipole p(α) = Σ Z*(αβ) e(β)/√m, summed over the atoms, and adds 4π(e²/4πε₀) p(α) p(β)/(V ω²) to the permittivity, where e²/4πε₀ = 14.400 eV Å.

For the mode that adds most, at 245 cm⁻¹ (A″), |p|² is 2.46594 e²/amu, ω² is 0.22025 eV/Å²/amu and V is 657.33 Å³. So it adds 4π × 14.400 × 2.46594/(657.33 × 0.22025) = 3.082 to the trace, or 1.027 to the mean. All the real modes that carry a dipole follow.

| cm⁻¹ | Symmetry | Dipole p (e/√amu) | Δε xx | yy | zz | yz | xz | xy | Mean |
| --- | --- | --- | --- | --- | --- | --- | --- | --- | --- |
| 39.0 | A′ | 0.0573 0.0000 0.0574 | 0.161 | 0.000 | 0.162 | 0.000 | 0.162 | 0.000 | 0.108 |
| 44.6 | A″ | 0.0000 0.0572 0.0000 | 0.000 | 0.123 | 0.000 | 0.000 | 0.000 | 0.000 | 0.041 |
| 60.0 | A″ | 0.0000 -0.0282 0.0000 | 0.000 | 0.016 | 0.000 | 0.000 | 0.000 | 0.000 | 0.005 |
| 64.2 | A′ | 0.0928 0.0000 0.0302 | 0.156 | 0.000 | 0.017 | 0.000 | 0.051 | 0.000 | 0.058 |
| 68.3 | A″ | 0.0000 -0.1297 0.0000 | 0.000 | 0.270 | 0.000 | 0.000 | 0.000 | 0.000 | 0.090 |
| 76.4 | A″ | 0.0000 0.0023 0.0000 | 0.000 | 0.000 | 0.000 | 0.000 | 0.000 | 0.000 | 0.000 |
| 76.7 | A′ | 0.1676 0.0000 0.0055 | 0.357 | 0.000 | 0.000 | 0.000 | 0.012 | 0.000 | 0.119 |
| 78.7 | A″ | 0.0000 -0.0395 0.0000 | 0.000 | 0.019 | 0.000 | 0.000 | 0.000 | 0.000 | 0.006 |
| 79.7 | A′ | 0.2209 0.0000 0.0104 | 0.575 | 0.000 | 0.001 | 0.000 | 0.027 | 0.000 | 0.192 |
| 85.3 | A′ | 0.1907 0.0000 -0.0519 | 0.374 | 0.000 | 0.028 | 0.000 | -0.102 | 0.000 | 0.134 |
| 86.2 | A″ | 0.0000 0.1881 0.0000 | 0.000 | 0.357 | 0.000 | 0.000 | 0.000 | 0.000 | 0.119 |
| 87.8 | A′ | -0.1326 0.0000 0.0850 | 0.170 | 0.000 | 0.070 | 0.000 | -0.109 | 0.000 | 0.080 |
| 93.6 | A″ | 0.0000 0.1618 0.0000 | 0.000 | 0.224 | 0.000 | 0.000 | 0.000 | 0.000 | 0.075 |
| 95.4 | A′ | -0.1184 0.0000 -0.0191 | 0.115 | 0.000 | 0.003 | 0.000 | 0.019 | 0.000 | 0.039 |
| 99.2 | A″ | 0.0000 -0.0060 0.0000 | 0.000 | 0.000 | 0.000 | 0.000 | 0.000 | 0.000 | 0.000 |
| 107.7 | A′ | 0.3377 0.0000 0.0111 | 0.736 | 0.000 | 0.001 | 0.000 | 0.024 | 0.000 | 0.246 |
| 111.6 | A″ | 0.0000 0.0546 0.0000 | 0.000 | 0.018 | 0.000 | 0.000 | 0.000 | 0.000 | 0.006 |
| 118.4 | A′ | 0.1526 0.0000 0.1271 | 0.125 | 0.000 | 0.086 | 0.000 | 0.104 | 0.000 | 0.070 |
| 119.5 | A″ | 0.0000 0.0539 0.0000 | 0.000 | 0.015 | 0.000 | 0.000 | 0.000 | 0.000 | 0.005 |
| 123.8 | A″ | 0.0000 0.0645 0.0000 | 0.000 | 0.020 | 0.000 | 0.000 | 0.000 | 0.000 | 0.007 |
| 126.5 | A′ | -0.4858 0.0000 0.3680 | 1.103 | 0.000 | 0.633 | 0.000 | -0.836 | 0.000 | 0.579 |
| 126.7 | A″ | 0.0000 0.0002 0.0000 | 0.000 | 0.000 | 0.000 | 0.000 | 0.000 | 0.000 | 0.000 |
| 135.7 | A′ | -0.0370 0.0000 0.3834 | 0.006 | 0.000 | 0.598 | 0.000 | -0.058 | 0.000 | 0.201 |
| 137.1 | A″ | 0.0000 -0.1515 0.0000 | 0.000 | 0.091 | 0.000 | 0.000 | 0.000 | 0.000 | 0.030 |
| 139.4 | A′ | -0.0885 0.0000 -0.0572 | 0.030 | 0.000 | 0.013 | 0.000 | 0.020 | 0.000 | 0.014 |
| 149.2 | A″ | 0.0000 -0.1250 0.0000 | 0.000 | 0.053 | 0.000 | 0.000 | 0.000 | 0.000 | 0.018 |
| 150.4 | A′ | 0.0781 0.0000 -0.2707 | 0.020 | 0.000 | 0.242 | 0.000 | -0.070 | 0.000 | 0.087 |
| 152.3 | A″ | 0.0000 -0.1353 0.0000 | 0.000 | 0.059 | 0.000 | 0.000 | 0.000 | 0.000 | 0.020 |
| 152.7 | A′ | 0.4840 0.0000 0.1673 | 0.752 | 0.000 | 0.090 | 0.000 | 0.260 | 0.000 | 0.280 |
| 161.6 | A′ | -0.0470 0.0000 -0.2375 | 0.006 | 0.000 | 0.162 | 0.000 | 0.032 | 0.000 | 0.056 |
| 162.5 | A′ | 0.1035 0.0000 0.2862 | 0.030 | 0.000 | 0.232 | 0.000 | 0.084 | 0.000 | 0.088 |
| 163.6 | A″ | 0.0000 -0.2634 0.0000 | 0.000 | 0.194 | 0.000 | 0.000 | 0.000 | 0.000 | 0.065 |
| 165.8 | A″ | 0.0000 0.1826 0.0000 | 0.000 | 0.091 | 0.000 | 0.000 | 0.000 | 0.000 | 0.030 |
| 175.5 | A″ | 0.0000 -0.0847 0.0000 | 0.000 | 0.017 | 0.000 | 0.000 | 0.000 | 0.000 | 0.006 |
| 177.8 | A′ | 0.1314 0.0000 0.2561 | 0.041 | 0.000 | 0.155 | 0.000 | 0.080 | 0.000 | 0.065 |
| 179.3 | A″ | 0.0000 -0.0531 0.0000 | 0.000 | 0.007 | 0.000 | 0.000 | 0.000 | 0.000 | 0.002 |
| 185.2 | A′ | -0.3943 0.0000 -0.1464 | 0.339 | 0.000 | 0.047 | 0.000 | 0.126 | 0.000 | 0.129 |
| 189.1 | A″ | 0.0000 -0.0849 0.0000 | 0.000 | 0.015 | 0.000 | 0.000 | 0.000 | 0.000 | 0.005 |
| 190.8 | A′ | -0.0624 0.0000 0.0506 | 0.008 | 0.000 | 0.005 | 0.000 | -0.006 | 0.000 | 0.004 |
| 206.1 | A′ | -0.0592 0.0000 -0.2634 | 0.006 | 0.000 | 0.122 | 0.000 | 0.027 | 0.000 | 0.043 |
| 206.3 | A″ | 0.0000 0.4135 0.0000 | 0.000 | 0.301 | 0.000 | 0.000 | 0.000 | 0.000 | 0.100 |
| 211.2 | A′ | 0.2463 0.0000 0.1884 | 0.102 | 0.000 | 0.060 | 0.000 | 0.078 | 0.000 | 0.054 |
| 218.3 | A″ | 0.0000 -0.2404 0.0000 | 0.000 | 0.091 | 0.000 | 0.000 | 0.000 | 0.000 | 0.030 |
| 220.3 | A′ | 0.3666 0.0000 -0.2317 | 0.207 | 0.000 | 0.083 | 0.000 | -0.131 | 0.000 | 0.097 |
| 224.2 | A″ | 0.0000 -0.1261 0.0000 | 0.000 | 0.024 | 0.000 | 0.000 | 0.000 | 0.000 | 0.008 |
| 226.7 | A″ | 0.0000 0.6983 0.0000 | 0.000 | 0.710 | 0.000 | 0.000 | 0.000 | 0.000 | 0.237 |
| 227.3 | A′ | -0.1165 0.0000 0.1195 | 0.020 | 0.000 | 0.021 | 0.000 | -0.020 | 0.000 | 0.013 |
| 231.8 | A′ | -0.2374 0.0000 -0.1769 | 0.079 | 0.000 | 0.044 | 0.000 | 0.059 | 0.000 | 0.041 |
| 233.4 | A″ | 0.0000 -1.1587 0.0000 | 0.000 | 1.844 | 0.000 | 0.000 | 0.000 | 0.000 | 0.615 |
| 237.3 | A′ | 0.0303 0.0000 -0.1354 | 0.001 | 0.000 | 0.024 | 0.000 | -0.005 | 0.000 | 0.009 |
| 239.0 | A″ | 0.0000 -0.5650 0.0000 | 0.000 | 0.419 | 0.000 | 0.000 | 0.000 | 0.000 | 0.140 |
| 244.4 | A′ | -0.1489 0.0000 -0.2716 | 0.028 | 0.000 | 0.092 | 0.000 | 0.051 | 0.000 | 0.040 |
| 244.7 | A″ | 0.0000 -1.5703 0.0000 | 0.000 | 3.082 | 0.000 | 0.000 | 0.000 | 0.000 | 1.027 |
| 255.3 | A′ | 0.2004 0.0000 0.2422 | 0.046 | 0.000 | 0.067 | 0.000 | 0.056 | 0.000 | 0.038 |
| 256.0 | A″ | 0.0000 -1.1849 0.0000 | 0.000 | 1.603 | 0.000 | 0.000 | 0.000 | 0.000 | 0.534 |
| 258.3 | A′ | -0.0160 0.0000 -0.3238 | 0.000 | 0.000 | 0.118 | 0.000 | 0.006 | 0.000 | 0.039 |
| 259.9 | A″ | 0.0000 -0.1549 0.0000 | 0.000 | 0.027 | 0.000 | 0.000 | 0.000 | 0.000 | 0.009 |
| 266.1 | A′ | -0.3276 0.0000 0.2291 | 0.113 | 0.000 | 0.055 | 0.000 | -0.079 | 0.000 | 0.056 |
| 272.5 | A″ | 0.0000 0.3584 0.0000 | 0.000 | 0.129 | 0.000 | 0.000 | 0.000 | 0.000 | 0.043 |
| 274.1 | A′ | -0.2592 0.0000 0.0406 | 0.067 | 0.000 | 0.002 | 0.000 | -0.010 | 0.000 | 0.023 |
| 280.2 | A″ | 0.0000 0.1954 0.0000 | 0.000 | 0.036 | 0.000 | 0.000 | 0.000 | 0.000 | 0.012 |
| 284.3 | A′ | 0.0939 0.0000 -0.3244 | 0.008 | 0.000 | 0.097 | 0.000 | -0.028 | 0.000 | 0.035 |
| 285.9 | A″ | 0.0000 -0.2065 0.0000 | 0.000 | 0.039 | 0.000 | 0.000 | 0.000 | 0.000 | 0.013 |
| 289.7 | A″ | 0.0000 -0.4118 0.0000 | 0.000 | 0.151 | 0.000 | 0.000 | 0.000 | 0.000 | 0.050 |
| 290.8 | A′ | -0.1261 0.0000 -0.2672 | 0.014 | 0.000 | 0.063 | 0.000 | 0.030 | 0.000 | 0.026 |
| 299.5 | A′ | -0.1735 0.0000 -0.3383 | 0.025 | 0.000 | 0.096 | 0.000 | 0.049 | 0.000 | 0.040 |
| 302.2 | A″ | 0.0000 0.2211 0.0000 | 0.000 | 0.040 | 0.000 | 0.000 | 0.000 | 0.000 | 0.013 |
| 310.7 | A′ | 0.1748 0.0000 0.3178 | 0.024 | 0.000 | 0.078 | 0.000 | 0.043 | 0.000 | 0.034 |
| 318.1 | A″ | 0.0000 0.1820 0.0000 | 0.000 | 0.024 | 0.000 | 0.000 | 0.000 | 0.000 | 0.008 |
| 320.7 | A′ | 0.2521 0.0000 0.6600 | 0.046 | 0.000 | 0.317 | 0.000 | 0.121 | 0.000 | 0.121 |
| 332.3 | A″ | 0.0000 0.1631 0.0000 | 0.000 | 0.018 | 0.000 | 0.000 | 0.000 | 0.000 | 0.006 |
| 333.4 | A′ | -0.0230 0.0000 0.1489 | 0.000 | 0.000 | 0.015 | 0.000 | -0.002 | 0.000 | 0.005 |
| 338.1 | A″ | 0.0000 0.0296 0.0000 | 0.000 | 0.001 | 0.000 | 0.000 | 0.000 | 0.000 | 0.000 |
| 340.9 | A′ | -0.0579 0.0000 0.1459 | 0.002 | 0.000 | 0.014 | 0.000 | -0.005 | 0.000 | 0.005 |
| 342.8 | A″ | 0.0000 -0.1507 0.0000 | 0.000 | 0.014 | 0.000 | 0.000 | 0.000 | 0.000 | 0.005 |
| 351.0 | A′ | 0.4448 0.0000 0.1424 | 0.120 | 0.000 | 0.012 | 0.000 | 0.038 | 0.000 | 0.044 |
| 351.0 | A″ | 0.0000 -0.0652 0.0000 | 0.000 | 0.003 | 0.000 | 0.000 | 0.000 | 0.000 | 0.001 |
| 355.8 | A′ | 0.6248 0.0000 -0.1024 | 0.231 | 0.000 | 0.006 | 0.000 | -0.038 | 0.000 | 0.079 |
| 358.3 | A″ | 0.0000 -0.1735 0.0000 | 0.000 | 0.018 | 0.000 | 0.000 | 0.000 | 0.000 | 0.006 |
| 360.0 | A′ | 0.0536 0.0000 0.4771 | 0.002 | 0.000 | 0.132 | 0.000 | 0.015 | 0.000 | 0.044 |
| 367.3 | A″ | 0.0000 -0.0950 0.0000 | 0.000 | 0.005 | 0.000 | 0.000 | 0.000 | 0.000 | 0.002 |
| 369.2 | A″ | 0.0000 0.1643 0.0000 | 0.000 | 0.015 | 0.000 | 0.000 | 0.000 | 0.000 | 0.005 |
| 372.4 | A′ | 0.1383 0.0000 0.1424 | 0.010 | 0.000 | 0.011 | 0.000 | 0.011 | 0.000 | 0.007 |
| 380.8 | A′ | 0.3798 0.0000 -0.1720 | 0.074 | 0.000 | 0.015 | 0.000 | -0.034 | 0.000 | 0.030 |
| 382.5 | A″ | 0.0000 -0.1299 0.0000 | 0.000 | 0.009 | 0.000 | 0.000 | 0.000 | 0.000 | 0.003 |
| 384.6 | A″ | 0.0000 -0.2314 0.0000 | 0.000 | 0.027 | 0.000 | 0.000 | 0.000 | 0.000 | 0.009 |
| 389.5 | A′ | -0.0231 0.0000 -0.0069 | 0.000 | 0.000 | 0.000 | 0.000 | 0.000 | 0.000 | 0.000 |
| 391.7 | A′ | 0.1767 0.0000 -0.0076 | 0.015 | 0.000 | 0.000 | 0.000 | -0.001 | 0.000 | 0.005 |
| 391.9 | A″ | 0.0000 0.1696 0.0000 | 0.000 | 0.014 | 0.000 | 0.000 | 0.000 | 0.000 | 0.005 |
| 397.9 | A″ | 0.0000 -0.1417 0.0000 | 0.000 | 0.009 | 0.000 | 0.000 | 0.000 | 0.000 | 0.003 |
| 401.0 | A′ | -0.6407 0.0000 0.5112 | 0.191 | 0.000 | 0.122 | 0.000 | -0.153 | 0.000 | 0.104 |
| 401.9 | A′ | 0.3318 0.0000 -0.3595 | 0.051 | 0.000 | 0.060 | 0.000 | -0.055 | 0.000 | 0.037 |
| 405.1 | A″ | 0.0000 -0.1360 0.0000 | 0.000 | 0.008 | 0.000 | 0.000 | 0.000 | 0.000 | 0.003 |
| 409.2 | A′ | 0.2958 0.0000 0.2862 | 0.039 | 0.000 | 0.037 | 0.000 | 0.038 | 0.000 | 0.025 |
| 419.1 | A″ | 0.0000 -0.1192 0.0000 | 0.000 | 0.006 | 0.000 | 0.000 | 0.000 | 0.000 | 0.002 |
| 425.9 | A′ | 0.2765 0.0000 0.1669 | 0.032 | 0.000 | 0.011 | 0.000 | 0.019 | 0.000 | 0.014 |
| 427.8 | A″ | 0.0000 0.5206 0.0000 | 0.000 | 0.111 | 0.000 | 0.000 | 0.000 | 0.000 | 0.037 |
| 439.3 | A′ | 0.2456 0.0000 -0.4909 | 0.023 | 0.000 | 0.093 | 0.000 | -0.047 | 0.000 | 0.039 |
| 442.3 | A″ | 0.0000 0.0719 0.0000 | 0.000 | 0.002 | 0.000 | 0.000 | 0.000 | 0.000 | 0.001 |
| 456.0 | A′ | -0.2085 0.0000 0.2440 | 0.016 | 0.000 | 0.021 | 0.000 | -0.018 | 0.000 | 0.012 |
| 456.9 | A″ | 0.0000 -0.1604 0.0000 | 0.000 | 0.009 | 0.000 | 0.000 | 0.000 | 0.000 | 0.003 |
| 492.3 | A′ | -0.7770 0.0000 -0.3198 | 0.187 | 0.000 | 0.032 | 0.000 | 0.077 | 0.000 | 0.073 |
| 494.1 | A″ | 0.0000 0.6000 0.0000 | 0.000 | 0.110 | 0.000 | 0.000 | 0.000 | 0.000 | 0.037 |
| 504.3 | A″ | 0.0000 0.3449 0.0000 | 0.000 | 0.035 | 0.000 | 0.000 | 0.000 | 0.000 | 0.012 |
| 504.6 | A′ | 0.1116 0.0000 -0.1055 | 0.004 | 0.000 | 0.003 | 0.000 | -0.003 | 0.000 | 0.002 |
| 508.0 | A′ | 0.8496 0.0000 0.1914 | 0.209 | 0.000 | 0.011 | 0.000 | 0.047 | 0.000 | 0.073 |
| 510.0 | A″ | 0.0000 0.1656 0.0000 | 0.000 | 0.008 | 0.000 | 0.000 | 0.000 | 0.000 | 0.003 |
| 540.9 | A′ | -0.9674 0.0000 -0.2734 | 0.239 | 0.000 | 0.019 | 0.000 | 0.068 | 0.000 | 0.086 |
| 541.2 | A″ | 0.0000 0.1570 0.0000 | 0.000 | 0.006 | 0.000 | 0.000 | 0.000 | 0.000 | 0.002 |
| 560.1 | A′ | 0.4553 0.0000 0.2007 | 0.049 | 0.000 | 0.010 | 0.000 | 0.022 | 0.000 | 0.020 |
| 561.2 | A″ | 0.0000 -0.2666 0.0000 | 0.000 | 0.017 | 0.000 | 0.000 | 0.000 | 0.000 | 0.006 |
| 732.9 | A′ | 0.1725 0.0000 -0.4941 | 0.004 | 0.000 | 0.034 | 0.000 | -0.012 | 0.000 | 0.013 |
| 735.1 | A″ | 0.0000 0.9014 0.0000 | 0.000 | 0.113 | 0.000 | 0.000 | 0.000 | 0.000 | 0.038 |
| 753.8 | A′ | -0.1341 0.0000 0.1850 | 0.002 | 0.000 | 0.005 | 0.000 | -0.003 | 0.000 | 0.002 |
| 753.9 | A″ | 0.0000 -1.1786 0.0000 | 0.000 | 0.183 | 0.000 | 0.000 | 0.000 | 0.000 | 0.061 |
| 760.9 | A′ | 0.1695 0.0000 0.0289 | 0.004 | 0.000 | 0.000 | 0.000 | 0.001 | 0.000 | 0.001 |
| 761.0 | A″ | 0.0000 2.3108 0.0000 | 0.000 | 0.690 | 0.000 | 0.000 | 0.000 | 0.000 | 0.230 |
| 798.2 | A″ | 0.0000 -1.5917 0.0000 | 0.000 | 0.298 | 0.000 | 0.000 | 0.000 | 0.000 | 0.099 |
| 798.3 | A′ | 0.2792 0.0000 -0.1692 | 0.009 | 0.000 | 0.003 | 0.000 | -0.006 | 0.000 | 0.004 |
| 804.6 | A′ | -0.1615 0.0000 -1.0663 | 0.003 | 0.000 | 0.131 | 0.000 | 0.020 | 0.000 | 0.045 |
| 812.2 | A″ | 0.0000 -0.4977 0.0000 | 0.000 | 0.028 | 0.000 | 0.000 | 0.000 | 0.000 | 0.009 |
| 814.0 | A′ | -0.3435 0.0000 -1.0668 | 0.013 | 0.000 | 0.129 | 0.000 | 0.041 | 0.000 | 0.047 |
| 817.5 | A″ | 0.0000 -0.5575 0.0000 | 0.000 | 0.035 | 0.000 | 0.000 | 0.000 | 0.000 | 0.012 |
| 820.8 | A′ | -1.1913 0.0000 -1.0905 | 0.158 | 0.000 | 0.132 | 0.000 | 0.144 | 0.000 | 0.097 |
| 823.6 | A″ | 0.0000 -0.7774 0.0000 | 0.000 | 0.067 | 0.000 | 0.000 | 0.000 | 0.000 | 0.022 |
| 854.8 | A″ | 0.0000 -0.0221 0.0000 | 0.000 | 0.000 | 0.000 | 0.000 | 0.000 | 0.000 | 0.000 |
| 857.5 | A′ | -0.5941 0.0000 0.1162 | 0.036 | 0.000 | 0.001 | 0.000 | -0.007 | 0.000 | 0.012 |
| 866.0 | A″ | 0.0000 -0.6389 0.0000 | 0.000 | 0.041 | 0.000 | 0.000 | 0.000 | 0.000 | 0.014 |
| 871.8 | A′ | 1.9580 0.0000 0.1623 | 0.378 | 0.000 | 0.003 | 0.000 | 0.031 | 0.000 | 0.127 |
| 885.3 | A′ | -0.0518 0.0000 0.8104 | 0.000 | 0.000 | 0.063 | 0.000 | -0.004 | 0.000 | 0.021 |
| 892.6 | A′ | 0.0368 0.0000 1.5384 | 0.000 | 0.000 | 0.222 | 0.000 | 0.005 | 0.000 | 0.074 |
| 899.0 | A″ | 0.0000 -0.4117 0.0000 | 0.000 | 0.016 | 0.000 | 0.000 | 0.000 | 0.000 | 0.005 |
| 905.1 | A′ | 1.3816 0.0000 -1.0340 | 0.174 | 0.000 | 0.098 | 0.000 | -0.131 | 0.000 | 0.091 |
| 906.4 | A″ | 0.0000 -0.1601 0.0000 | 0.000 | 0.002 | 0.000 | 0.000 | 0.000 | 0.000 | 0.001 |
| 921.8 | A″ | 0.0000 -0.7615 0.0000 | 0.000 | 0.051 | 0.000 | 0.000 | 0.000 | 0.000 | 0.017 |
| 927.5 | A′ | 0.1045 0.0000 0.1811 | 0.001 | 0.000 | 0.003 | 0.000 | 0.002 | 0.000 | 0.001 |
| 932.4 | A″ | 0.0000 -0.1780 0.0000 | 0.000 | 0.003 | 0.000 | 0.000 | 0.000 | 0.000 | 0.001 |
| 936.8 | A′ | -0.1560 0.0000 0.7061 | 0.002 | 0.000 | 0.043 | 0.000 | -0.009 | 0.000 | 0.015 |
| 953.2 | A″ | 0.0000 -0.4159 0.0000 | 0.000 | 0.014 | 0.000 | 0.000 | 0.000 | 0.000 | 0.005 |
| 963.2 | A′ | 0.3966 0.0000 0.6358 | 0.013 | 0.000 | 0.033 | 0.000 | 0.020 | 0.000 | 0.015 |
| 978.3 | A″ | 0.0000 -0.4369 0.0000 | 0.000 | 0.015 | 0.000 | 0.000 | 0.000 | 0.000 | 0.005 |
| 983.4 | A′ | -0.4559 0.0000 -0.1604 | 0.016 | 0.000 | 0.002 | 0.000 | 0.006 | 0.000 | 0.006 |
| 999.2 | A″ | 0.0000 -0.1257 0.0000 | 0.000 | 0.001 | 0.000 | 0.000 | 0.000 | 0.000 | 0.000 |
| 1009.4 | A″ | 0.0000 0.3132 0.0000 | 0.000 | 0.007 | 0.000 | 0.000 | 0.000 | 0.000 | 0.002 |
| 1010.1 | A′ | -0.0162 0.0000 -0.0233 | 0.000 | 0.000 | 0.000 | 0.000 | 0.000 | 0.000 | 0.000 |
| 1032.0 | A′ | 0.0781 0.0000 0.3087 | 0.000 | 0.000 | 0.007 | 0.000 | 0.002 | 0.000 | 0.002 |
| 1034.7 | A″ | 0.0000 0.4872 0.0000 | 0.000 | 0.017 | 0.000 | 0.000 | 0.000 | 0.000 | 0.006 |

With ε∞, the static permittivity is:

```
11.787   0.000   0.236
 0.000  15.883   0.000
 0.236   0.000   8.842
```

Its principal values are 8.82, 11.81 and 15.88, with a mean of 12.17, of which the lattice gives 71%. It is the value at fixed cell shape, harmonic and at 0 K.

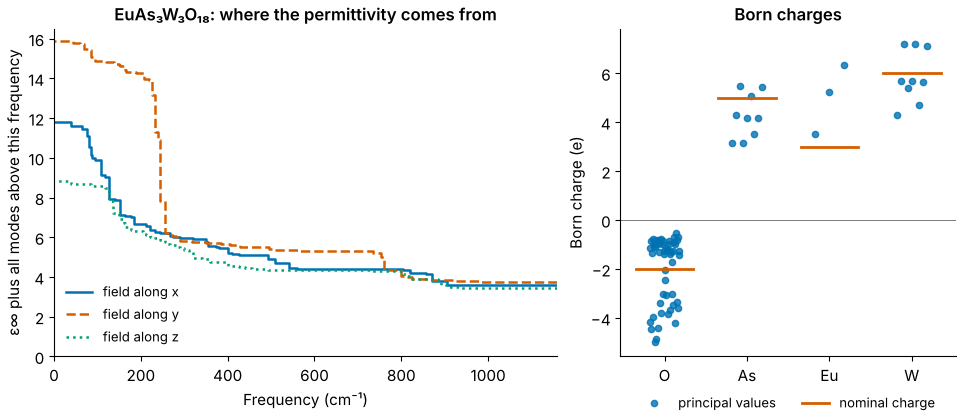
Left: the diagonal entries of the permittivity of polymorph S1 of EuAs3W3O18, as ε∞ plus what each real polar mode adds, summed from the highest mode down, so that they reach the static values at zero frequency. Right: the three principal values of the Born charge of each site, by element.

## Longitudinal modes

A long longitudinal wave of polarisation carries its own field, which stiffens it. For a wave along the unit vector q, the dynamical matrix gains 4π(e²/4πε₀) (q·p)(q·p)′/(V q·ε∞·q) between any two polar modes. The table has the polar modes' frequencies in cm⁻¹, in order, without that field and for waves along each axis. A row needn't be one mode throughout, since the field mixes them.

| No field | q along x | q along y | q along z |
| --- | --- | --- | --- |
| 39.0 | 39.3 | 39.0 | 39.4 |
| 44.6 | 44.6 | 44.8 | 44.6 |
| 60.0 | 60.0 | 60.1 | 60.0 |
| 64.2 | 64.5 | 64.2 | 64.2 |
| 68.3 | 68.3 | 68.8 | 68.3 |
| 76.4 | 76.4 | 76.4 | 76.4 |
| 76.7 | 77.3 | 76.7 | 76.7 |
| 78.7 | 78.7 | 78.7 | 78.7 |
| 79.7 | 81.2 | 79.7 | 79.7 |
| 85.3 | 86.2 | 85.3 | 85.4 |
| 86.2 | 86.4 | 87.0 | 86.2 |
| 87.8 | 89.0 | 87.8 | 88.2 |
| 93.6 | 93.6 | 94.3 | 93.6 |
| 95.4 | 95.9 | 95.4 | 95.4 |
| 99.2 | 99.2 | 99.2 | 99.2 |
| 107.7 | 110.7 | 107.7 | 107.7 |
| 111.6 | 111.6 | 111.7 | 111.6 |
| 118.4 | 118.9 | 118.4 | 118.7 |
| 119.5 | 119.5 | 119.6 | 119.5 |
| 123.8 | 123.8 | 123.8 | 123.8 |
| 126.5 | 126.7 | 126.5 | 126.7 |
| 126.7 | 133.9 | 126.7 | 129.1 |
| 135.7 | 135.8 | 135.7 | 137.1 |
| 137.1 | 137.1 | 137.5 | 139.2 |
| 139.4 | 139.8 | 139.4 | 140.7 |
| 149.2 | 149.2 | 149.4 | 149.2 |
| 150.4 | 150.5 | 150.4 | 151.8 |
| 152.3 | 152.3 | 152.5 | 152.3 |
| 152.7 | 160.3 | 152.7 | 154.4 |
| 161.6 | 161.7 | 161.6 | 161.9 |
| 162.5 | 163.6 | 162.5 | 163.6 |
| 163.6 | 164.1 | 164.2 | 165.8 |
| 165.8 | 165.8 | 166.3 | 167.7 |
| 175.5 | 175.5 | 175.6 | 175.5 |
| 177.8 | 178.2 | 177.8 | 179.3 |
| 179.3 | 179.3 | 179.3 | 180.5 |
| 185.2 | 189.1 | 185.2 | 186.4 |
| 189.1 | 190.1 | 189.2 | 189.1 |
| 190.8 | 191.8 | 190.8 | 191.0 |
| 206.1 | 206.2 | 206.1 | 206.3 |
| 206.3 | 206.3 | 207.1 | 207.7 |
| 211.2 | 212.5 | 211.2 | 212.4 |
| 218.3 | 218.3 | 218.4 | 218.3 |
| 220.3 | 224.0 | 220.3 | 221.8 |
| 224.2 | 224.2 | 224.2 | 224.2 |
| 226.7 | 226.7 | 227.3 | 226.7 |
| 227.3 | 227.8 | 227.8 | 227.7 |
| 231.8 | 233.4 | 231.8 | 232.6 |
| 233.4 | 234.2 | 236.4 | 233.4 |
| 237.3 | 237.4 | 237.3 | 237.8 |
| 239.0 | 239.0 | 239.8 | 239.0 |
| 244.4 | 244.7 | 244.4 | 244.7 |
| 244.7 | 245.1 | 252.5 | 246.0 |
| 255.3 | 256.0 | 255.3 | 256.0 |
| 256.0 | 256.2 | 258.3 | 256.0 |
| 258.3 | 258.3 | 259.8 | 259.9 |
| 259.9 | 259.9 | 266.1 | 261.0 |
| 266.1 | 268.4 | 271.8 | 267.8 |
| 272.5 | 272.5 | 274.1 | 272.5 |
| 274.1 | 276.3 | 280.0 | 274.1 |
| 280.2 | 280.2 | 284.3 | 280.2 |
| 284.3 | 284.6 | 285.4 | 285.9 |
| 285.9 | 285.9 | 288.5 | 286.0 |
| 289.7 | 289.7 | 290.8 | 289.7 |
| 290.8 | 291.2 | 299.5 | 292.3 |
| 299.5 | 300.2 | 301.7 | 301.7 |
| 302.2 | 302.2 | 310.7 | 302.2 |
| 310.7 | 311.2 | 317.5 | 312.1 |
| 318.1 | 318.1 | 320.7 | 318.1 |
| 320.7 | 321.8 | 331.5 | 330.7 |
| 332.3 | 332.3 | 333.4 | 332.3 |
| 333.4 | 333.4 | 338.1 | 335.2 |
| 338.1 | 338.1 | 340.9 | 338.1 |
| 340.9 | 340.9 | 341.9 | 341.8 |
| 342.8 | 342.8 | 350.7 | 342.8 |
| 351.0 | 351.0 | 351.0 | 351.0 |
| 351.0 | 352.2 | 355.6 | 351.4 |
| 355.8 | 358.3 | 355.8 | 355.9 |
| 358.3 | 359.9 | 360.0 | 358.3 |
| 360.0 | 363.1 | 364.3 | 366.1 |
| 367.3 | 367.3 | 367.8 | 367.3 |
| 369.2 | 369.2 | 372.4 | 369.2 |
| 372.4 | 372.8 | 373.8 | 373.2 |
| 380.8 | 382.5 | 380.8 | 381.6 |
| 382.5 | 383.0 | 382.9 | 382.5 |
| 384.6 | 384.6 | 388.1 | 384.6 |
| 389.5 | 389.6 | 389.5 | 389.5 |
| 391.7 | 391.9 | 391.7 | 391.7 |
| 391.9 | 392.1 | 394.0 | 391.9 |
| 397.9 | 397.9 | 399.4 | 397.9 |
| 401.0 | 401.7 | 401.0 | 401.5 |
| 401.9 | 405.1 | 401.9 | 405.1 |
| 405.1 | 407.1 | 406.1 | 406.8 |
| 409.2 | 414.6 | 409.2 | 414.9 |
| 419.1 | 419.1 | 419.4 | 419.1 |
| 425.9 | 427.8 | 425.9 | 426.7 |
| 427.8 | 427.9 | 437.2 | 427.8 |
| 439.3 | 440.6 | 439.3 | 442.3 |
| 442.3 | 442.3 | 442.7 | 446.3 |
| 456.0 | 456.7 | 456.0 | 456.9 |
| 456.9 | 456.9 | 457.7 | 458.6 |
| 492.3 | 494.1 | 492.3 | 494.1 |
| 494.1 | 497.0 | 499.4 | 494.7 |
| 504.3 | 504.3 | 504.6 | 504.3 |
| 504.6 | 504.7 | 507.9 | 504.9 |
| 508.0 | 510.0 | 508.0 | 509.0 |
| 510.0 | 518.8 | 512.0 | 510.0 |
| 540.9 | 541.2 | 540.9 | 541.2 |
| 541.2 | 554.8 | 541.7 | 542.4 |
| 560.1 | 561.2 | 560.1 | 560.9 |
| 561.2 | 575.5 | 562.3 | 561.2 |
| 732.9 | 733.1 | 732.9 | 734.8 |
| 735.1 | 735.1 | 737.1 | 735.1 |
| 753.8 | 753.9 | 753.8 | 753.9 |
| 753.9 | 754.0 | 755.3 | 754.1 |
| 760.9 | 761.0 | 760.9 | 760.9 |
| 761.0 | 761.1 | 784.8 | 761.0 |
| 798.2 | 798.2 | 798.3 | 798.2 |
| 798.3 | 798.7 | 804.6 | 798.4 |
| 804.6 | 804.7 | 810.8 | 807.6 |
| 812.2 | 812.2 | 814.0 | 812.2 |
| 814.0 | 814.3 | 815.9 | 817.2 |
| 817.5 | 817.5 | 820.8 | 817.5 |
| 820.8 | 823.6 | 821.3 | 823.6 |
| 823.6 | 829.0 | 854.7 | 839.0 |
| 854.8 | 854.8 | 857.5 | 854.8 |
| 857.5 | 858.5 | 859.9 | 857.6 |
| 866.0 | 866.0 | 871.8 | 866.0 |
| 871.8 | 885.2 | 885.3 | 871.9 |
| 885.3 | 892.2 | 892.0 | 886.6 |
| 892.6 | 892.7 | 892.6 | 899.0 |
| 899.0 | 899.0 | 905.1 | 901.1 |
| 905.1 | 906.4 | 905.1 | 906.4 |
| 906.4 | 921.8 | 909.3 | 921.8 |
| 921.8 | 927.4 | 927.5 | 926.6 |
| 927.5 | 932.4 | 931.9 | 930.4 |
| 932.4 | 936.4 | 936.8 | 932.4 |
| 936.8 | 953.2 | 945.9 | 953.2 |
| 953.2 | 955.8 | 963.2 | 954.7 |
| 963.2 | 973.6 | 966.5 | 978.3 |
| 978.3 | 978.3 | 983.4 | 982.2 |
| 983.4 | 999.2 | 990.9 | 998.3 |
| 999.2 | 1001.1 | 1000.1 | 999.2 |
| 1009.4 | 1009.4 | 1010.1 | 1009.4 |
| 1010.1 | 1010.1 | 1014.1 | 1010.1 |
| 1032.0 | 1032.3 | 1032.0 | 1034.7 |
| 1034.7 | 1034.7 | 1045.3 | 1035.8 |

The Lyddane–Sachs–Teller relation checks the bookkeeping: the product of the squared frequencies with the field, over that without it, has to equal ε(0)/ε∞ along q. Along x the product is 3.289, and 11.787/3.584 = 3.289. Along y the product is 4.239, and 15.883/3.747 = 4.239. Along z the product is 2.581, and 8.842/3.426 = 2.581.

Over all directions the highest polar vibration reaches 1045 cm⁻¹, against 1035 without the field.

## Error bars

The response was calculated again on the same structure on a mesh of 3×2×1, to see how much rests on the k-points. That run printed:

```
  ε∞ (high-frequency dielectric tensor):
        3.560550     0.000000     0.098926
        0.000000     3.734432    -0.000000
        0.098925    -0.000000     3.414037
  Born effective charges Z* (e; rows j = field, columns β = displacement):
    site 0:
        -1.14841    0.55677   -0.06282
         0.65947   -3.89555   -0.75670
         0.04264   -0.60466   -1.13964
    site 1:
        -1.38465    0.44520   -0.03889
         0.35280   -4.28379   -0.80970
        -0.00172   -0.46084   -0.88330
    site 2:
        -1.12064    0.50753   -0.02564
         0.46945   -3.77835    0.58872
        -0.04922    0.44490   -1.07040
    site 3:
        -1.00908   -0.72254    0.04233
        -1.02811   -4.66443    0.62173
         0.15127    0.58683   -1.21319
    site 4:
        -1.11514   -0.85987   -0.17480
        -0.78775   -4.53139   -0.79073
        -0.16517   -0.70933   -1.11844
    site 5:
        -1.32879   -0.43626    0.08576
        -0.22382   -4.33853    0.37000
         0.05369    0.25837   -0.85375
    site 6:
        -2.41334    0.64535    1.00860
         0.60335   -1.18057   -0.34367
         1.21218   -0.39608   -1.51500
    site 7:
        -2.46672   -0.69618   -1.13984
        -0.77284   -1.29289   -0.48837
        -1.38172   -0.55900   -1.88603
    site 8:
        -1.99382   -0.47149   -0.67565
        -0.41113   -1.57773   -0.52515
        -0.62654   -0.48710   -2.08796
    site 9:
        -2.14371   -0.04864   -0.31767
        -0.06875   -1.36367    0.49120
        -0.15525    0.39984   -2.13825
    site 10:
        -1.32821   -0.26510   -0.41607
        -0.12554   -1.58038   -0.56879
        -0.32202   -0.83359   -2.61979
    site 11:
        -2.74771    0.60798   -1.07968
         0.60957   -1.18796    0.38665
        -1.52620    0.46843   -1.76157
    site 12:
        -2.66587    0.01095   -1.38025
        -0.09834   -1.35069    0.07951
        -0.95100   -0.01909   -2.34635
    site 13:
        -2.90889    0.06442    0.37861
         0.03063   -1.24640   -0.08200
         0.40594    0.06024   -1.83614
    site 14:
        -0.72991   -0.12714    0.19332
        -0.09824   -1.16295    0.81973
         0.02073    0.86991   -3.15227
    site 15:
        -3.42191   -0.03985    1.74704
        -0.12239   -0.98403   -0.08832
         1.25668   -0.00400   -1.35122
    site 16:
        -2.59784   -0.54790    1.01982
        -0.50825   -0.98794    0.32842
         1.13250    0.30443   -1.29632
    site 17:
        -1.42563    0.02455   -0.70522
         0.00609   -1.43418    0.01840
        -0.52822   -0.10372   -3.39815
    site 18:
        -1.00908    0.72254    0.04233
         1.02811   -4.66443   -0.62173
         0.15127   -0.58683   -1.21319
    site 19:
        -1.32879    0.43626    0.08576
         0.22382   -4.33853   -0.37000
         0.05369   -0.25837   -0.85375
    site 20:
        -1.11514    0.85987   -0.17480
         0.78775   -4.53139    0.79073
        -0.16517    0.70933   -1.11844
    site 21:
        -1.14841   -0.55677   -0.06282
        -0.65947   -3.89555    0.75670
         0.04264    0.60466   -1.13964
    site 22:
        -1.12064   -0.50753   -0.02564
        -0.46945   -3.77835   -0.58872
        -0.04922   -0.44490   -1.07040
    site 23:
        -1.38465   -0.44520   -0.03889
        -0.35280   -4.28379    0.80970
        -0.00172    0.46084   -0.88330
    site 24:
        -2.41334   -0.64535    1.00860
        -0.60335   -1.18057    0.34367
         1.21218    0.39608   -1.51500
    site 25:
        -2.46672    0.69618   -1.13984
         0.77284   -1.29289    0.48837
        -1.38172    0.55900   -1.88603
    site 26:
        -1.99382    0.47149   -0.67565
         0.41113   -1.57773    0.52515
        -0.62654    0.48710   -2.08796
    site 27:
        -2.14371    0.04864   -0.31767
         0.06875   -1.36367   -0.49120
        -0.15525   -0.39984   -2.13825
    site 28:
        -1.32821    0.26510   -0.41607
         0.12554   -1.58038    0.56879
        -0.32202    0.83359   -2.61979
    site 29:
        -2.74771   -0.60798   -1.07968
        -0.60957   -1.18796   -0.38665
        -1.52620   -0.46843   -1.76157
    site 30:
        -2.66587   -0.01095   -1.38025
         0.09834   -1.35069   -0.07951
        -0.95100    0.01909   -2.34635
    site 31:
        -2.90889   -0.06442    0.37861
        -0.03063   -1.24640    0.08200
         0.40594   -0.06024   -1.83614
    site 32:
        -0.72991    0.12714    0.19332
         0.09824   -1.16295   -0.81973
         0.02073   -0.86991   -3.15227
    site 33:
        -3.42191    0.03985    1.74704
         0.12239   -0.98403    0.08832
         1.25668    0.00400   -1.35122
    site 34:
        -2.59784    0.54790    1.01982
         0.50825   -0.98794   -0.32842
         1.13250   -0.30443   -1.29632
    site 35:
        -1.42563   -0.02455   -0.70522
        -0.00609   -1.43418   -0.01840
        -0.52822    0.10372   -3.39815
    site 36:
         4.11203    0.25577    0.53747
        -0.21512    5.45440   -0.32975
         0.29206    0.43714    3.33697
    site 37:
         4.04578    0.15159    0.39509
        -0.03381    5.07374   -0.01804
         0.26037    0.16290    3.27285
    site 38:
         3.54914    0.25983    0.25331
         0.13338    5.41690   -0.12725
        -0.08236    0.26730    4.15602
    site 39:
         4.11203   -0.25577    0.53747
         0.21512    5.45440    0.32975
         0.29206   -0.43714    3.33697
    site 40:
         4.04578   -0.15159    0.39509
         0.03381    5.07374    0.01804
         0.26037   -0.16290    3.27285
    site 41:
         3.54914   -0.25983    0.25331
        -0.13338    5.41690    0.12725
        -0.08236   -0.26730    4.15602
    site 42:
         5.47615   -0.17651    0.42585
        -0.01568    3.56870    0.06328
         0.53134    0.40543    6.04624
    site 43:
         5.47615    0.17651    0.42585
         0.01568    3.56870   -0.06328
         0.53134   -0.40543    6.04624
    site 44:
         5.64793   -0.01247   -0.41073
         0.17464    7.20565    0.32142
        -0.16588   -0.45628    4.37516
    site 45:
         5.76156   -0.39035   -0.24798
        -0.23387    7.10470    0.09072
         0.25654   -0.10296    5.41602
    site 46:
         5.35765   -0.55027    0.58803
        -0.25878    7.01732    0.34621
         0.33936   -0.28119    5.06453
    site 47:
         5.64793    0.01247   -0.41073
        -0.17464    7.20565   -0.32142
        -0.16588    0.45628    4.37516
    site 48:
         5.76156    0.39035   -0.24798
         0.23387    7.10470   -0.09072
         0.25654    0.10296    5.41602
    site 49:
         5.35765    0.55027    0.58803
         0.25878    7.01732   -0.34621
         0.33936    0.28119    5.06453
  Z* charge neutrality: 2.177e-4 e pre-enforcement
```

Its mean ε∞ is 3.5697, and its Born charges differ from the first run's by at most 0.005 e. Our DFT code warns that this run's mesh is coarse for a field.

The mean of ε∞ is 3.59 ± 0.02. Worked out again, it changes by 0.016 with the field's response from the other k-mesh.

The mean static permittivity is 12.17 ± 0.07. Worked out again, it changes by 0.065 with every frequency raised by 0.02%, as the tests moved the first frozen mode, with its noise added in quadrature; by 0.015 with the field's response from the other k-mesh. In quadrature those give 0.066.

The error bars are numerical, and rounded up. They leave out the functional's own error, which is usually the larger, and all effects of temperature.

```
Our DFT code, HSE06 with spin, ε∞ and the Born charges: 50 atoms (Cc at rest), 3×2×1 k-points, 500 eV, 7.2 min on one NVIDIA GB200 GPU
Our DFT code, HSE06 with spin, ε∞ and the Born charges on the finer mesh: 50 atoms (Cc at rest), 4×3×2 k-points, 500 eV, 21.2 min on one NVIDIA GB200 GPU
```

## Limits

The static value is harmonic, at 0 K and fixed cell shape, and leaves out any conduction by ions or electrons.
